# Inelastic neutron scattering: K4TlSb6AuO18, polymorph F1-1

The nominal charges in K4TlSb6AuO18 are K +1, Tl +1, Sb +5, Au +1 and O -2.

The phonons here are calculated in the learned interatomic potential that was used for the structure search.

A neutron that creates a phonon loses that phonon's energy, so the scattering at each momentum transfer Q maps the spectrum. For one mode of angular frequency ω and eigenvector e, the strength is |Σ b·exp(−Q·U·Q/2)·(Q·e)/√m|²·(n + 1)·ħ/(2ω). Σ runs over the primitive cell's N atoms, b is the natural element's coherent scattering length in pymatgen's table, U the atom's mean square displacement, m its mass and n the mode's occupation. The dynamical matrix is taken at Q with the atoms' positions in its phases, so e already holds the phase factor through which the atoms interfere. S(Q, E) is the sum of the strengths in an energy bin, averaged over the directions of Q, and divided by N and by the bin's width. Modes under 0.1 THz are left out.

## Polymorph F1-1

The phonons are the learned potential's, from a supercell of 2760 atoms. In each of 40 shells of Q, 0.25 1/Å thick, 100 vectors were drawn at random. The table gives S(Q, E) in thousandths of fm² per meV and atom, averaged over ranges of Q in 1/Å. Empty rows are skipped. Below the optical modes the scattering comes from few of the vectors, and is the least sure. Warming fills the low modes, but its thermal factor also weakens every one-phonon line, so the warm spectrum can lie under the cold one at high energies.

| Energy (meV) | 20 K, Q 0 to 2 | 20 K, Q 2 to 4 | 20 K, Q 4 to 6 | 20 K, Q 6 to 8 | 20 K, Q 8 to 10 | 300 K, Q 2 to 10 |
| --- | --- | --- | --- | --- | --- | --- |
| 0.0 to 2.4 | 0.4 | 2.4 | 9.5 | 27.3 | 11.4 | 111.0 |
| 2.4 to 4.9 | 0.6 | 7.7 | 23.8 | 43.8 | 70.2 | 158.8 |
| 4.9 to 7.3 | 2.3 | 23.2 | 58.5 | 114.7 | 168.2 | 268.6 |
| 7.3 to 9.7 | 1.7 | 20.0 | 47.7 | 99.5 | 139.9 | 190.5 |
| 9.7 to 12.1 | 1.5 | 17.3 | 40.7 | 80.6 | 114.5 | 131.9 |
| 12.1 to 14.6 | 0.9 | 12.4 | 28.6 | 57.1 | 82.3 | 80.8 |
| 14.6 to 17.0 | 0.8 | 11.4 | 26.7 | 51.2 | 70.9 | 61.5 |
| 17.0 to 19.4 | 0.7 | 8.4 | 20.1 | 40.4 | 56.8 | 44.2 |
| 19.4 to 21.9 | 1.3 | 11.6 | 29.6 | 55.2 | 78.6 | 56.0 |
| 21.9 to 24.3 | 0.8 | 6.8 | 16.8 | 31.2 | 44.8 | 30.3 |
| 24.3 to 26.7 | 1.2 | 10.8 | 30.0 | 53.7 | 76.1 | 48.4 |
| 26.7 to 29.1 | 1.8 | 16.9 | 41.9 | 74.5 | 111.4 | 67.0 |
| 29.1 to 31.6 | 1.7 | 14.9 | 38.8 | 65.7 | 95.8 | 56.9 |
| 31.6 to 34.0 | 1.7 | 14.0 | 35.9 | 68.7 | 92.6 | 53.8 |
| 34.0 to 36.4 | 1.8 | 12.7 | 32.7 | 62.4 | 85.4 | 47.8 |
| 36.4 to 38.8 | 0.9 | 6.5 | 15.6 | 29.7 | 44.5 | 23.2 |
| 38.8 to 41.3 | 0.3 | 2.7 | 6.9 | 12.4 | 20.0 | 9.6 |
| 41.3 to 43.7 | 0.8 | 6.5 | 17.1 | 30.1 | 42.9 | 21.9 |
| 43.7 to 46.1 | 0.6 | 3.3 | 8.0 | 15.3 | 21.7 | 10.6 |
| 46.1 to 48.6 | 1.1 | 6.2 | 13.8 | 25.5 | 38.4 | 18.2 |
| 48.6 to 51.0 | 0.2 | 0.8 | 1.8 | 3.6 | 6.5 | 2.7 |
| 58.3 to 60.7 | 0.1 | 2.5 | 6.9 | 11.5 | 16.3 | 8.1 |
| 60.7 to 63.1 | 0.4 | 6.7 | 18.3 | 33.9 | 47.3 | 22.9 |
| 63.1 to 65.6 | 0.5 | 6.1 | 16.3 | 28.4 | 42.7 | 19.9 |
| 65.6 to 68.0 | 0.9 | 10.6 | 28.0 | 49.1 | 74.9 | 34.5 |
| 68.0 to 70.4 | 0.9 | 9.4 | 24.3 | 42.4 | 66.2 | 30.0 |
| 70.4 to 72.8 | 0.7 | 5.8 | 14.9 | 25.9 | 40.1 | 18.1 |
| 72.8 to 75.3 | 0.8 | 5.3 | 13.7 | 23.2 | 38.8 | 16.7 |
| 75.3 to 77.7 | 1.0 | 5.5 | 13.9 | 24.6 | 37.6 | 16.8 |
| 77.7 to 80.1 | 0.4 | 1.9 | 4.8 | 7.4 | 12.9 | 5.5 |
| 80.1 to 82.5 | 1.4 | 6.2 | 16.4 | 29.9 | 48.2 | 20.5 |
| 82.5 to 85.0 | 3.1 | 11.7 | 32.2 | 60.2 | 91.9 | 39.9 |
| 85.0 to 87.4 | 2.0 | 7.1 | 19.5 | 33.0 | 53.3 | 22.9 |
| 87.4 to 89.8 | 0.2 | 1.0 | 2.6 | 5.4 | 7.7 | 3.4 |
| 89.8 to 92.3 | 0.6 | 2.5 | 6.7 | 12.7 | 20.0 | 8.5 |
| 92.3 to 94.7 | 0.1 | 0.3 | 0.7 | 1.5 | 2.2 | 0.9 |

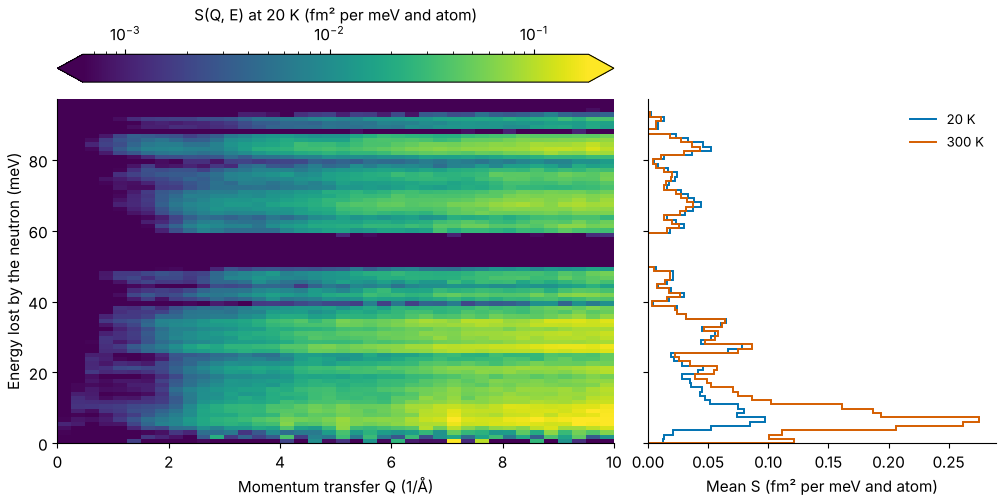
The coherent one-phonon scattering by a powder of F1-1 at 20 K (left, on a logarithmic scale), and its mean over Q from 2 to 10 1/Å at two temperatures (right). The speckle comes from sampling 100 vectors in each shell of Q.

These are the peaks of the mean spectrum at 20 K. A peak is a bin, 1.21 meV wide, that stands over three combined standard errors above the dip between it and any higher one. The search starts after the first bin that lies wholly above 0.1 THz, and at most the ten highest are listed.

| Energy (meV) | THz | S (fm² per meV and atom) | Standard error of S over ten batches of directions |
| --- | --- | --- | --- |
| 6.7 | 1.61 | 0.0975 | ±0.0028 |
| 21.2 | 5.14 | 0.0459 | ±0.0004 |
| 27.3 | 6.60 | 0.0785 | ±0.0012 |
| 31.0 | 7.48 | 0.0555 | ±0.0004 |
| 34.6 | 8.37 | 0.0647 | ±0.0009 |
| 41.9 | 10.13 | 0.0295 | ±0.0005 |
| 61.3 | 14.82 | 0.0299 | ±0.0008 |
| 67.4 | 16.29 | 0.0443 | ±0.0005 |
| 75.9 | 18.35 | 0.0243 | ±0.0005 |
| 83.2 | 20.11 | 0.0527 | ±0.0008 |

## Limits

The bars cover the sampling alone. Incoherent scattering, absorption, scattering by several phonons and the modes' widths are left out, as is which Q and E an instrument can reach. With the force constants interpolated between the supercell's own wave vectors, F1-1 has imaginary modes down to 0.10i THz, which are left out of any sum that meets them. At q = (0, 0, −1/6) in the conventional cell's reciprocal axes, interpolation gives 0.10i THz, and a supercell that holds that wave vector gives 0.25 THz. So that mode is an artefact of the interpolation. No separate long-range electric term is added to the phonons, so the splitting of longitudinal from transverse optical modes is missing at Γ and rough near it.
